# Absorption with the atoms in motion: RbMgAuBr4, polymorph S3

The nominal charges in RbMgAuBr4 are Rb +1, Mg +2, Au +1 and Br -1.

## Absorption with the atoms in motion, of RbMgAuBr4 in polymorph S3

Structure: S3 (P1), 28 atoms

Displacing a supercell's atoms lets light drive transitions that the static crystal forbids, by momentum or by symmetry, and it shifts and smears the allowed ones. So the independent-particle spectrum of the main supercell of 84 atoms, from the calculation of the gap against temperature, is compared at rest and as displaced for 300 K. Each is VASP's, in r²SCAN+rVV10 at the held density, on a 3×2×2 mesh of 6 distinct wave vectors, with Gaussians of 0.1 eV. It is used up to 6.56 eV, within which the empty bands cover every transition. The density comes from one wave vector and the mesh need not have the crystal's symmetry, so directions that should be alike can differ a little.

### At rest

The least gap on the mesh is 2.5624 eV. VASP printed these diagonal components:

```
  frequency dependent IMAGINARY DIELECTRIC FUNCTION (independent particle, no local field effects) density-density
     E(ev)      X         Y         Z
    2.000000    0.000000    0.000000    0.000000
    2.100000    0.000000    0.000000    0.000000
    2.200000    0.000000    0.000000    0.000000
    2.300000    0.000000    0.000000    0.000000
    2.400000    0.000000    0.000000    0.000000
    2.500000    0.000020    0.000018    0.000002
    2.600000    0.001015    0.001481    0.000260
    2.700000    0.013062    0.029253    0.007640
    2.800000    0.067952    0.138257    0.040779
    2.900000    0.159806    0.259489    0.075181
    3.000000    0.133692    0.298693    0.101743
    3.100000    0.049897    0.108105    0.044992
    3.200000    0.060108    0.026803    0.031474
    3.300000    0.304871    0.234449    0.400474
    3.400000    0.801355    0.720297    1.256410
    3.500000    0.664050    0.542014    0.844358
    3.600000    0.462746    0.468792    0.376907
    3.700000    0.404753    0.513909    0.285619
    3.800000    0.446213    0.429702    0.307604
    3.900000    0.580137    0.419047    0.379874
    4.000000    0.709063    0.561430    0.526741
    4.100000    0.825319    0.766662    0.678813
    4.200000    0.820701    0.885785    0.745273
    4.300000    0.995415    1.009921    0.931748
    4.400000    1.383631    1.516872    1.381790
    4.500000    2.044370    3.248123    2.087046
    4.600000    2.288735    3.342567    2.102900
    4.700000    2.324450    2.331890    2.266036
    4.800000    2.444528    2.135149    2.796779
    4.900000    2.356727    2.064855    2.847452
    5.000000    2.109447    1.900992    2.552086
    5.100000    2.073984    1.713021    2.192821
    5.200000    2.115239    1.767784    2.361225
    5.300000    2.224972    2.207170    2.966915
    5.400000    2.249549    2.430030    3.082669
    5.500000    2.562728    2.492413    2.976202
    5.600000    3.105671    2.660819    3.068288
    5.700000    3.386310    2.944682    3.329750
    5.800000    3.445657    3.193833    3.597757
    5.900000    3.201897    3.053714    3.932567
    6.000000    2.885630    2.671020    4.037485
    6.100000    2.913699    2.687636    3.891340
    6.200000    3.013246    3.095947    3.823206
    6.300000    3.130414    3.279537    3.819290
    6.400000    3.170931    3.490396    3.892453
    6.500000    3.320540    3.702542    3.872215
```

### At 300 K, pattern 1, forward

The least gap on the mesh is 2.2295 eV. VASP printed these diagonal components:

```
  frequency dependent IMAGINARY DIELECTRIC FUNCTION (independent particle, no local field effects) density-density
     E(ev)      X         Y         Z
    2.000000    0.000002    0.000004    0.000002
    2.100000    0.000236    0.000395    0.000134
    2.200000    0.003917    0.006795    0.001788
    2.300000    0.009827    0.018614    0.004127
    2.400000    0.005979    0.010988    0.001924
    2.500000    0.023850    0.036336    0.004792
    2.600000    0.083316    0.073590    0.012072
    2.700000    0.095537    0.065522    0.009557
    2.800000    0.068007    0.076131    0.008666
    2.900000    0.078734    0.081465    0.038263
    3.000000    0.152863    0.154235    0.094019
    3.100000    0.157378    0.196777    0.111004
    3.200000    0.186774    0.182810    0.112552
    3.300000    0.406906    0.301110    0.362522
    3.400000    0.607155    0.566922    0.954049
    3.500000    0.545859    0.529319    0.880169
    3.600000    0.440059    0.395533    0.474580
    3.700000    0.574800    0.420229    0.475209
    3.800000    0.626036    0.505721    0.568929
    3.900000    0.638411    0.586719    0.595142
    4.000000    0.675198    0.735416    0.714562
    4.100000    0.864792    0.909955    0.856105
    4.200000    1.113808    1.027685    0.954803
    4.300000    1.389429    1.324347    1.218233
    4.400000    1.673595    1.935125    1.533976
    4.500000    1.856025    2.649793    2.050954
    4.600000    2.157997    3.005553    2.543087
    4.700000    2.314494    2.629903    2.615715
    4.800000    2.376240    2.381350    2.647453
    4.900000    2.266861    2.101927    2.690196
    5.000000    2.153835    2.000413    2.591358
    5.100000    2.242911    1.932121    2.460366
    5.200000    2.277023    2.082702    2.573230
    5.300000    2.355460    2.365291    2.979813
    5.400000    2.559475    2.601167    3.384794
    5.500000    2.672756    2.649190    3.318104
    5.600000    2.828152    2.628892    3.325567
    5.700000    3.103952    2.803918    3.575106
    5.800000    3.245825    2.828812    3.650678
    5.900000    3.202058    2.906727    3.523528
    6.000000    3.063895    2.937054    3.828478
    6.100000    3.022975    3.009550    4.163347
    6.200000    3.186733    3.145389    4.358338
    6.300000    3.379522    3.292706    4.328186
    6.400000    3.358861    3.558091    4.048705
    6.500000    3.420002    3.840674    4.020792
```

### At 300 K, pattern 1, reversed

The least gap on the mesh is 2.2177 eV. VASP printed these diagonal components:

```
  frequency dependent IMAGINARY DIELECTRIC FUNCTION (independent particle, no local field effects) density-density
     E(ev)      X         Y         Z
    2.000000    0.000007    0.000002    0.000001
    2.100000    0.000421    0.000288    0.000098
    2.200000    0.005309    0.006158    0.001544
    2.300000    0.026406    0.028518    0.006870
    2.400000    0.069646    0.045496    0.010278
    2.500000    0.059872    0.036205    0.008734
    2.600000    0.033107    0.046712    0.027304
    2.700000    0.047066    0.123455    0.092046
    2.800000    0.106839    0.298795    0.216847
    2.900000    0.257431    0.532383    0.525199
    3.000000    0.335678    0.491803    0.659375
    3.100000    0.559351    0.418219    0.539051
    3.200000    0.822197    0.664310    0.742564
    3.300000    0.724897    0.672787    0.700363
    3.400000    0.650795    0.576926    0.459617
    3.500000    0.547037    0.496812    0.480360
    3.600000    0.459656    0.475647    0.498324
    3.700000    0.536919    0.547174    0.448477
    3.800000    0.669920    0.705517    0.501401
    3.900000    0.743706    0.867239    0.673840
    4.000000    0.742880    0.951971    0.853318
    4.100000    0.900317    1.051908    0.912619
    4.200000    1.226395    1.207951    0.916850
    4.300000    1.602323    1.389256    1.077355
    4.400000    1.875075    1.798709    1.359598
    4.500000    2.141324    2.680977    1.693453
    4.600000    2.256381    3.008334    1.930748
    4.700000    2.168741    2.272898    2.122052
    4.800000    2.095967    2.110527    2.574568
    4.900000    1.996447    2.287409    2.845711
    5.000000    1.836966    2.144356    2.598266
    5.100000    1.882392    1.972002    2.536784
    5.200000    2.010350    1.932621    2.475037
    5.300000    2.285697    2.052320    2.509996
    5.400000    2.550143    2.321149    2.844999
    5.500000    2.774900    2.733623    3.150749
    5.600000    2.930156    2.995648    3.362211
    5.700000    2.930933    3.028842    3.562631
    5.800000    2.913779    3.035683    3.671210
    5.900000    2.986141    2.917590    3.729009
    6.000000    3.077427    2.889829    3.803022
    6.100000    3.159216    2.942571    3.763087
    6.200000    3.188948    3.077479    3.763793
    6.300000    3.093759    3.255647    3.823048
    6.400000    3.093180    3.389433    3.872484
    6.500000    3.185315    3.533997    4.036752
```

### At 300 K, pattern 2, forward

The least gap on the mesh is 2.3285 eV. VASP printed these diagonal components:

```
  frequency dependent IMAGINARY DIELECTRIC FUNCTION (independent particle, no local field effects) density-density
     E(ev)      X         Y         Z
    2.000000    0.000000    0.000000    0.000000
    2.100000    0.000003    0.000006    0.000002
    2.200000    0.000450    0.000540    0.000135
    2.300000    0.009377    0.008597    0.002151
    2.400000    0.030461    0.028957    0.007902
    2.500000    0.036934    0.068002    0.022062
    2.600000    0.129399    0.108745    0.046778
    2.700000    0.152585    0.103480    0.056355
    2.800000    0.120021    0.176747    0.096396
    2.900000    0.258975    0.216796    0.118493
    3.000000    0.308248    0.250772    0.185881
    3.100000    0.280072    0.479118    0.371277
    3.200000    0.450280    0.581812    0.515842
    3.300000    0.885611    0.584269    0.621062
    3.400000    0.939483    0.557874    0.717145
    3.500000    0.855191    0.591998    0.720623
    3.600000    0.825920    0.620370    0.681166
    3.700000    0.656529    0.595660    0.741372
    3.800000    0.705538    0.764095    0.888980
    3.900000    0.810809    0.864669    0.967059
    4.000000    0.841847    1.067966    1.069119
    4.100000    0.942631    1.217571    1.117785
    4.200000    1.244888    1.248757    1.133243
    4.300000    1.479717    1.197881    1.177267
    4.400000    1.845999    1.680183    1.336577
    4.500000    2.173100    2.316244    1.592630
    4.600000    2.060338    1.936034    1.773784
    4.700000    2.177937    1.854500    2.062969
    4.800000    2.213164    1.914445    2.433921
    4.900000    2.050798    1.980919    2.566842
    5.000000    1.905415    2.008992    2.456295
    5.100000    1.777521    1.999367    2.225511
    5.200000    1.925532    2.049243    2.387593
    5.300000    2.234970    2.123873    2.650099
    5.400000    2.575988    2.320760    2.699466
    5.500000    2.672521    2.415179    2.800151
    5.600000    2.556595    2.502820    3.060593
    5.700000    2.684620    2.783062    3.444902
    5.800000    2.940011    2.889793    3.637112
    5.900000    3.149772    2.837222    3.757755
    6.000000    3.205801    2.748540    3.784420
    6.100000    3.197553    2.849164    3.928904
    6.200000    3.317424    3.153468    4.071441
    6.300000    3.234572    3.538839    4.009830
    6.400000    3.166925    3.759704    3.781619
    6.500000    3.115809    3.747433    3.669908
```

### At 300 K, pattern 2, reversed

The least gap on the mesh is 2.3554 eV. VASP printed these diagonal components:

```
  frequency dependent IMAGINARY DIELECTRIC FUNCTION (independent particle, no local field effects) density-density
     E(ev)      X         Y         Z
    2.000000    0.000000    0.000000    0.000000
    2.100000    0.000001    0.000001    0.000000
    2.200000    0.000117    0.000079    0.000023
    2.300000    0.001481    0.001313    0.000458
    2.400000    0.005226    0.006637    0.003314
    2.500000    0.017056    0.017761    0.008524
    2.600000    0.053783    0.040308    0.009791
    2.700000    0.080189    0.044881    0.015299
    2.800000    0.076020    0.044418    0.030108
    2.900000    0.105894    0.108744    0.059287
    3.000000    0.210205    0.174862    0.147792
    3.100000    0.303391    0.178094    0.333094
    3.200000    0.319126    0.225415    0.424754
    3.300000    0.322414    0.276562    0.326025
    3.400000    0.477476    0.372773    0.429943
    3.500000    0.553013    0.463424    0.466079
    3.600000    0.582249    0.602007    0.530244
    3.700000    0.675472    0.673423    0.585447
    3.800000    0.718965    0.744861    0.669229
    3.900000    0.875087    0.842559    0.878927
    4.000000    0.872213    0.817022    0.941017
    4.100000    0.979455    0.914313    0.935118
    4.200000    1.225464    1.106383    1.206239
    4.300000    1.369286    1.441546    1.413852
    4.400000    1.509893    1.854008    1.454308
    4.500000    1.841737    2.237081    1.676201
    4.600000    2.036278    2.534738    2.188260
    4.700000    2.225474    2.931092    2.685910
    4.800000    2.281056    2.754869    2.645909
    4.900000    2.243948    2.144472    2.403179
    5.000000    2.154508    1.859632    2.328987
    5.100000    2.069467    1.800924    2.504609
    5.200000    2.065751    2.046597    2.892210
    5.300000    2.239450    2.391174    3.183230
    5.400000    2.486149    2.756700    3.218325
    5.500000    2.814628    2.891518    3.401487
    5.600000    3.162582    2.883998    3.618556
    5.700000    3.082275    2.924908    3.550191
    5.800000    2.926895    2.868531    3.576239
    5.900000    2.901293    2.911821    3.657619
    6.000000    3.126107    3.067740    3.650554
    6.100000    3.306836    3.278447    3.787114
    6.200000    3.231763    3.366845    3.908365
    6.300000    3.222644    3.401356    3.945033
    6.400000    3.335334    3.498469    4.004834
    6.500000    3.553399    3.616438    4.186310
```

### The onset and the weight

VASP's data file has the same curves more finely. Averaged over the three directions, over steps of 0.02 eV, and over each pair of arrangements, they are:

```
E (eV), at rest, pattern 1, pattern 2
2.08 0.0000 0.0001 0.0000
2.10 0.0000 0.0003 0.0000
2.12 0.0000 0.0005 0.0000
2.14 0.0000 0.0010 0.0000
2.16 0.0000 0.0017 0.0000
2.18 0.0000 0.0028 0.0001
2.20 0.0000 0.0043 0.0002
2.22 0.0000 0.0062 0.0005
2.24 0.0000 0.0084 0.0009
2.26 0.0000 0.0108 0.0016
2.28 0.0000 0.0133 0.0025
2.30 0.0000 0.0157 0.0039
2.32 0.0000 0.0179 0.0056
2.34 0.0000 0.0198 0.0076
2.36 0.0000 0.0215 0.0097
2.38 0.0000 0.0229 0.0118
2.40 0.0000 0.0240 0.0137
2.42 0.0000 0.0249 0.0157
2.44 0.0000 0.0256 0.0178
2.46 0.0000 0.0263 0.0204
2.48 0.0000 0.0271 0.0239
2.50 0.0000 0.0283 0.0285
2.52 0.0000 0.0303 0.0343
2.54 0.0001 0.0331 0.0412
2.56 0.0002 0.0368 0.0490
2.58 0.0005 0.0412 0.0571
2.60 0.0010 0.0460 0.0647
2.62 0.0019 0.0510 0.0710
2.64 0.0035 0.0560 0.0753
2.66 0.0062 0.0610 0.0771
2.68 0.0105 0.0663 0.0769
2.70 0.0168 0.0723 0.0755
2.72 0.0255 0.0795 0.0743
2.74 0.0368 0.0885 0.0748
2.76 0.0504 0.0996 0.0776
2.78 0.0658 0.1132 0.0831
2.80 0.0824 0.1294 0.0907
2.82 0.0994 0.1487 0.1000
2.84 0.1166 0.1712 0.1103
2.86 0.1334 0.1968 0.1213
2.88 0.1497 0.2244 0.1328
2.90 0.1647 0.2521 0.1447
2.92 0.1775 0.2772 0.1571
2.94 0.1866 0.2970 0.1698
2.96 0.1904 0.3097 0.1830
2.98 0.1876 0.3150 0.1973
3.00 0.1776 0.3145 0.2131
3.02 0.1608 0.3111 0.2312
3.04 0.1388 0.3084 0.2520
3.06 0.1142 0.3095 0.2750
3.08 0.0897 0.3167 0.2995
3.10 0.0680 0.3307 0.3241
3.12 0.0506 0.3509 0.3475
3.14 0.0386 0.3756 0.3687
3.16 0.0325 0.4023 0.3875
3.18 0.0326 0.4283 0.4042
3.20 0.0401 0.4516 0.4195
3.22 0.0574 0.4712 0.4343
3.24 0.0885 0.4871 0.4496
3.26 0.1387 0.5005 0.4660
3.28 0.2132 0.5135 0.4838
3.30 0.3149 0.5283 0.5027
3.32 0.4413 0.5465 0.5219
3.34 0.5832 0.5683 0.5403
3.36 0.7239 0.5925 0.5570
3.38 0.8433 0.6162 0.5711
3.40 0.9227 0.6354 0.5823
3.42 0.9511 0.6462 0.5906
3.44 0.9282 0.6460 0.5965
3.46 0.8645 0.6336 0.6008
3.48 0.7770 0.6104 0.6045
3.50 0.6841 0.5797 0.6085
3.52 0.6002 0.5460 0.6136
3.54 0.5335 0.5139 0.6200
3.56 0.4859 0.4872 0.6272
3.58 0.4551 0.4682 0.6344
3.60 0.4366 0.4578 0.6402
3.62 0.4258 0.4556 0.6439
3.64 0.4188 0.4602 0.6457
3.66 0.4130 0.4703 0.6468
3.68 0.4073 0.4842 0.6492
3.70 0.4015 0.5006 0.6550
3.72 0.3960 0.5185 0.6654
3.74 0.3919 0.5374 0.6810
3.76 0.3899 0.5568 0.7009
3.78 0.3907 0.5765 0.7238
3.80 0.3947 0.5962 0.7487
3.82 0.4021 0.6157 0.7745
3.84 0.4126 0.6345 0.8008
3.86 0.4260 0.6521 0.8267
3.88 0.4418 0.6686 0.8512
3.90 0.4598 0.6842 0.8730
3.92 0.4804 0.6996 0.8911
3.94 0.5041 0.7159 0.9054
3.96 0.5318 0.7342 0.9164
3.98 0.5637 0.7552 0.9258
4.00 0.5992 0.7790 0.9349
4.02 0.6367 0.8052 0.9455
4.04 0.6735 0.8329 0.9583
4.06 0.7070 0.8609 0.9743
4.08 0.7351 0.8887 0.9941
4.10 0.7565 0.9160 1.0181
4.12 0.7717 0.9433 1.0467
4.14 0.7825 0.9716 1.0796
4.16 0.7916 1.0023 1.1162
4.18 0.8024 1.0364 1.1551
4.20 0.8177 1.0749 1.1940
4.22 0.8391 1.1181 1.2310
4.24 0.8670 1.1659 1.2644
4.26 0.9003 1.2181 1.2936
4.28 0.9377 1.2741 1.3201
4.30 0.9794 1.3337 1.3469
4.32 1.0282 1.3969 1.3784
4.34 1.0897 1.4641 1.4190
4.36 1.1720 1.5360 1.4718
4.38 1.2834 1.6132 1.5375
4.40 1.4297 1.6964 1.6139
4.42 1.6115 1.7854 1.6963
4.44 1.8221 1.8798 1.7789
4.46 2.0471 1.9783 1.8553
4.48 2.2662 2.0789 1.9206
4.50 2.4567 2.1784 1.9719
4.52 2.5982 2.2724 2.0089
4.54 2.6778 2.3553 2.0340
4.56 2.6932 2.4208 2.0518
4.58 2.6535 2.4639 2.0681
4.60 2.5772 2.4822 2.0888
4.62 2.4866 2.4768 2.1188
4.64 2.4031 2.4532 2.1601
4.66 2.3422 2.4192 2.2115
4.68 2.3110 2.3838 2.2680
4.70 2.3089 2.3547 2.3223
4.72 2.3294 2.3365 2.3666
4.74 2.3630 2.3307 2.3947
4.76 2.4003 2.3359 2.4038
4.78 2.4336 2.3485 2.3952
4.80 2.4581 2.3643 2.3734
4.82 2.4717 2.3788 2.3442
4.84 2.4742 2.3882 2.3129
4.86 2.4664 2.3897 2.2830
4.88 2.4491 2.3818 2.2560
4.90 2.4225 2.3642 2.2318
4.92 2.3868 2.3388 2.2093
4.94 2.3431 2.3084 2.1873
4.96 2.2934 2.2765 2.1650
4.98 2.2405 2.2466 2.1421
5.00 2.1877 2.2212 2.1190
5.02 2.1374 2.2015 2.0971
5.04 2.0915 2.1874 2.0781
5.06 2.0513 2.1782 2.0648
5.08 2.0182 2.1730 2.0593
5.10 1.9940 2.1713 2.0636
5.12 1.9810 2.1730 2.0784
5.14 1.9818 2.1787 2.1037
5.16 1.9984 2.1889 2.1383
5.18 2.0319 2.2043 2.1804
5.20 2.0824 2.2255 2.2280
5.22 2.1481 2.2528 2.2786
5.24 2.2255 2.2864 2.3297
5.26 2.3091 2.3264 2.3794
5.28 2.3917 2.3728 2.4263
5.30 2.4654 2.4251 2.4703
5.32 2.5233 2.4821 2.5121
5.34 2.5618 2.5417 2.5530
5.36 2.5816 2.6013 2.5939
5.38 2.5877 2.6581 2.6352
5.40 2.5875 2.7099 2.6761
5.42 2.5886 2.7554 2.7150
5.44 2.5965 2.7946 2.7503
5.46 2.6140 2.8280 2.7812
5.48 2.6413 2.8571 2.8081
5.50 2.6776 2.8831 2.8325
5.52 2.7216 2.9075 2.8564
5.54 2.7719 2.9315 2.8813
5.56 2.8271 2.9563 2.9079
5.58 2.8854 2.9830 2.9359
5.60 2.9449 3.0119 2.9641
5.62 3.0038 3.0431 2.9916
5.64 3.0610 3.0756 3.0172
5.66 3.1160 3.1083 3.0404
5.68 3.1689 3.1394 3.0607
5.70 3.2201 3.1673 3.0782
5.72 3.2693 3.1905 3.0929
5.74 3.3153 3.2080 3.1056
5.76 3.3559 3.2192 3.1170
5.78 3.3886 3.2243 3.1282
5.80 3.4118 3.2241 3.1398
5.82 3.4250 3.2203 3.1522
5.84 3.4291 3.2150 3.1653
5.86 3.4255 3.2105 3.1783
5.88 3.4145 3.2089 3.1908
5.90 3.3955 3.2111 3.2025
5.92 3.3672 3.2174 3.2134
5.94 3.3297 3.2272 3.2241
5.96 3.2856 3.2394 3.2353
5.98 3.2398 3.2528 3.2483
6.00 3.1987 3.2666 3.2641
6.02 3.1673 3.2805 3.2834
6.04 3.1487 3.2946 3.3065
6.06 3.1430 3.3094 3.3330
6.08 3.1491 3.3256 3.3617
6.10 3.1647 3.3436 3.3913
6.12 3.1879 3.3636 3.4201
6.14 3.2167 3.3853 3.4468
6.16 3.2485 3.4080 3.4705
6.18 3.2807 3.4311 3.4909
6.20 3.3105 3.4533 3.5080
6.22 3.3363 3.4741 3.5225
6.24 3.3576 3.4925 3.5345
6.26 3.3756 3.5079 3.5444
6.28 3.3923 3.5200 3.5524
6.30 3.4099 3.5286 3.5586
6.32 3.4296 3.5343 3.5638
6.34 3.4514 3.5379 3.5688
6.36 3.4742 3.5411 3.5746
6.38 3.4965 3.5458 3.5820
6.40 3.5179 3.5538 3.5913
6.42 3.5386 3.5668 3.6020
6.44 3.5600 3.5857 3.6137
6.46 3.5829 3.6105 3.6255
6.48 3.6072 3.6402 3.6370
6.50 3.6316 3.6730 3.6482
6.52 3.6545 3.7068 3.6598
6.54 3.6749 3.7395 3.6726
```

Each is summed from zero, a row standing for 0.01 eV on either side, and the table gives the photon energy by which the area reaches each value. Areas are used since the mesh leaves spikes in the curve itself.

| Area under ε₂ from zero (eV) | Reached at rest by (eV) | At 300 K, pattern 1 (eV) | At 300 K, pattern 2 (eV) | Shift (meV) |
| --- | --- | --- | --- | --- |
| 0.01 | 2.847 | 2.614 | 2.635 | −223 ± 10 |
| 0.03 | 2.968 | 2.835 | 2.867 | −117 ± 16 |
| 0.1 | 3.364 | 3.086 | 3.160 | −241 ± 37 |
| 0.3 | 3.672 | 3.477 | 3.538 | −165 ± 30 |
| 1 | 4.504 | 4.365 | 4.315 | −164 ± 25 |
| 3 | 5.362 | 5.258 | 5.271 | −98 ± 6 |

The area in each window, in eV, shows how the motion changes the absorption there.

| Window (eV) | At rest | At 300 K |
| --- | --- | --- |
| 2.0 to 2.5 | 0.0000 | 0.0044 ± 0.0014 |
| 2.5 to 3.0 | 0.0359 | 0.0583 ± 0.0091 |
| 3.0 to 3.5 | 0.1809 | 0.2325 ± 0.0081 |
| 3.5 to 4.0 | 0.2281 | 0.3290 ± 0.0396 |
| 4.0 to 4.5 | 0.5455 | 0.6541 ± 0.0071 |
| 4.5 to 5.0 | 1.2181 | 1.1451 ± 0.0363 |
| 5.0 to 5.5 | 1.1525 | 1.1980 ± 0.0085 |
| 5.5 to 6.0 | 1.5942 | 1.5564 ± 0.0129 |
| 6.0 to 6.5 | 1.6792 | 1.7424 ± 0.0084 |

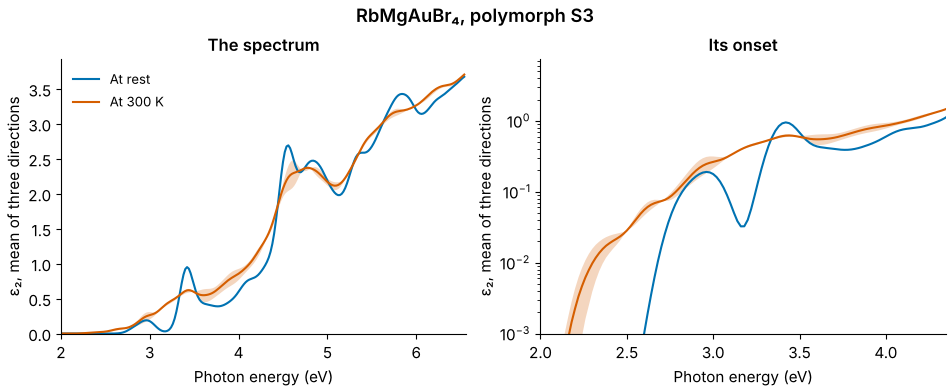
The imaginary part of the permittivity in a supercell of 84 atoms, at rest and displaced as at 300 K, on a linear and a logarithmic scale. The shading spans the two pairs of arrangements. Both curves have the same Gaussian smearing of 0.1 eV.

### Limits

The mesh's least gap at rest is 2.56 eV, against 2.46 eV at the wave vectors where the gap's shift is followed. A mesh this coarse can leave false peaks in either curve, and no finer one was tried.

The smallest areas can follow the smearing's tail and each arrangement's outermost levels, whose least gaps on the mesh are 2.23, 2.22, 2.33 and 2.36 eV. Those depend on the supercell's size, so these shifts aren't the gap's.

Electrons and holes don't interact, the gap is that of r²SCAN+rVV10, and spin–orbit coupling, thermal expansion and polar waves longer than the supercell are left out.

The bars are half the difference between two pairs of arrangements, and at least one in the last digit. They cover sampling alone, and two pairs can agree by chance.

The displacements are those of PET-MAD's harmonic phonons, and DFT's restoring work on them is 1.08 times the harmonic one.

### Wall time and hardware

VASP, r²SCAN+rVV10, self-consistent density and optical spectrum of a supercell of 84 atoms: 41 min of wall time in one run, on 60 virtual x86-64 CPUs of shared hosts, with one rank on each or on every other one
VASP, r²SCAN+rVV10, self-consistent density and optical spectrum of a supercell of 84 atoms: a median of 66.5 min of wall time each (54 to 101 over 4 runs, to the nearest minute), on 16 virtual x86-64 CPUs of shared hosts
